# Absorption with the atoms in motion: Cr2SnCl10, polymorph S2

The nominal charges in Cr2SnCl10 are Cr +3, Sn +4 and Cl -1.

## Absorption with the atoms in motion, of Cr2SnCl10 in polymorph S2

Structure: S2 (C2/c), 52 atoms
Spins: parallel (Cr↑, Cr↑, Cr↑, Cr↑, Cr↑, Cr↑, Cr↑, Cr↑), held fully ordered at every temperature; U − J: Cr 2.3 eV, from the calculation of the Hubbard U

Displacing a supercell's atoms lets light drive transitions that the static crystal forbids, by momentum or by symmetry, and it shifts and smears the allowed ones. So the independent-particle spectrum of the main supercell of 52 atoms, from the calculation of the gap against temperature, is compared at rest and as displaced for 300 K. Each is VASP's, in r²SCAN+rVV10+U at the held density, on a 3×2×2 mesh of 6 distinct wave vectors, with Gaussians of 0.1 eV. It is used up to 6.43 eV, within which the empty bands cover every transition. The density comes from one wave vector and the mesh need not have the crystal's symmetry, so directions that should be alike can differ a little.

### At rest

The least gap on the mesh is 2.4348 eV. VASP printed these diagonal components:

```
  frequency dependent IMAGINARY DIELECTRIC FUNCTION (independent particle, no local field effects) density-density
     E(ev)      X         Y         Z
    1.500000    0.000000    0.000000    0.000000
    1.600000    0.000000    0.000000    0.000000
    1.700000    0.000000    0.000000    0.000000
    1.800000    0.000000    0.000000    0.000000
    1.900000    0.000000    0.000000    0.000000
    2.000000    0.000000    0.000000    0.000000
    2.100000    0.000000    0.000000    0.000000
    2.200000    0.000000    0.000001    0.000003
    2.300000    0.000033    0.000116    0.000715
    2.400000    0.001296    0.004361    0.025386
    2.500000    0.017430    0.036732    0.198978
    2.600000    0.131768    0.093985    0.645768
    2.700000    0.377271    0.217243    1.298493
    2.800000    0.569522    0.506279    1.451981
    2.900000    0.517760    0.946701    0.943400
    3.000000    0.313284    1.213010    0.461871
    3.100000    0.197873    0.957337    0.500966
    3.200000    0.130758    0.953589    0.450240
    3.300000    0.253909    0.888857    0.484520
    3.400000    0.884432    1.128312    1.027746
    3.500000    1.151630    1.531226    1.400506
    3.600000    0.763503    1.538844    1.278506
    3.700000    0.803112    1.611638    1.741553
    3.800000    1.331748    1.453251    2.677479
    3.900000    1.573942    1.384898    2.712274
    4.000000    1.268354    1.352560    1.732257
    4.100000    0.999476    1.439392    1.026288
    4.200000    0.933201    1.638273    1.104062
    4.300000    1.003861    1.990806    1.579013
    4.400000    1.121182    2.512726    2.272213
    4.500000    1.330004    2.871665    2.871262
    4.600000    1.409181    3.129822    2.535019
    4.700000    1.322315    2.788440    1.888775
    4.800000    1.502039    2.281626    1.656457
    4.900000    1.767759    1.999557    1.829816
    5.000000    2.078106    1.878207    2.224095
    5.100000    1.971772    2.245683    2.610351
    5.200000    1.893622    2.212626    2.587488
    5.300000    2.456993    2.368232    3.086747
    5.400000    3.490664    2.929927    3.823216
    5.500000    3.558009    2.738688    3.269324
    5.600000    2.660746    2.295726    2.156413
    5.700000    2.188804    2.263146    1.980880
    5.800000    1.983466    2.249500    1.913851
    5.900000    1.966461    2.093445    1.728706
    6.000000    1.698518    1.862316    1.674250
    6.100000    1.506372    1.582816    1.722432
    6.200000    1.523622    1.277164    1.658505
    6.300000    1.540184    1.120426    1.664826
    6.400000    2.103955    1.426347    2.049379
```

### At 300 K, snapshot 2

The least gap on the mesh is 2.2620 eV. VASP printed these diagonal components:

```
  frequency dependent IMAGINARY DIELECTRIC FUNCTION (independent particle, no local field effects) density-density
     E(ev)      X         Y         Z
    1.500000    0.000000    0.000000    0.000000
    1.600000    0.000000    0.000000    0.000000
    1.700000    0.000000    0.000000    0.000000
    1.800000    0.000000    0.000000    0.000000
    1.900000    0.000000    0.000000    0.000000
    2.000000    0.000000    0.000001    0.000001
    2.100000    0.000020    0.000160    0.000115
    2.200000    0.001183    0.003880    0.005461
    2.300000    0.022964    0.023601    0.088003
    2.400000    0.171246    0.078875    0.511240
    2.500000    0.455957    0.178804    1.049959
    2.600000    0.421324    0.375171    0.859211
    2.700000    0.273014    0.574812    0.547822
    2.800000    0.231114    0.768854    0.467425
    2.900000    0.225672    0.778120    0.509215
    3.000000    0.253612    0.710502    0.637943
    3.100000    0.378191    0.895324    0.741839
    3.200000    0.526594    1.018554    0.870828
    3.300000    0.740840    1.057743    0.981937
    3.400000    1.045869    1.187997    1.292179
    3.500000    1.138277    1.251674    1.745556
    3.600000    1.095767    1.368575    2.080518
    3.700000    1.075121    1.390188    2.107467
    3.800000    1.071589    1.383825    1.951372
    3.900000    1.131218    1.562268    1.672413
    4.000000    1.159849    1.710910    1.556268
    4.100000    1.092906    1.784615    1.527827
    4.200000    1.138175    1.978221    1.763582
    4.300000    1.200701    2.282964    1.977384
    4.400000    1.310191    2.450382    2.070597
    4.500000    1.420504    2.352850    2.210785
    4.600000    1.516282    2.322890    2.286652
    4.700000    1.615099    2.240084    2.274284
    4.800000    1.714047    2.217222    2.211480
    4.900000    1.848859    2.159569    2.286335
    5.000000    2.098960    2.427943    2.569267
    5.100000    2.324014    2.683518    2.758489
    5.200000    2.477110    2.588397    2.867671
    5.300000    2.523204    2.571491    2.874069
    5.400000    2.589702    2.665000    2.787089
    5.500000    2.645674    2.655444    2.507281
    5.600000    2.500483    2.393803    2.254695
    5.700000    2.166866    2.121776    2.113666
    5.800000    1.934857    2.065535    1.932972
    5.900000    1.806225    2.009832    1.939972
    6.000000    1.795074    1.859956    2.032816
    6.100000    1.901353    1.724857    1.975815
    6.200000    1.920745    1.590704    1.857009
    6.300000    2.040572    1.631726    1.783944
    6.400000    2.322930    1.888983    1.785987
```

### At 300 K, snapshot 4

The least gap on the mesh is 2.1379 eV. VASP printed these diagonal components:

```
  frequency dependent IMAGINARY DIELECTRIC FUNCTION (independent particle, no local field effects) density-density
     E(ev)      X         Y         Z
    1.500000    0.000000    0.000000    0.000000
    1.600000    0.000000    0.000000    0.000000
    1.700000    0.000000    0.000000    0.000000
    1.800000    0.000000    0.000000    0.000000
    1.900000    0.000001    0.000017    0.000031
    2.000000    0.000047    0.000781    0.001481
    2.100000    0.000522    0.006782    0.011315
    2.200000    0.005039    0.026884    0.035801
    2.300000    0.032506    0.061484    0.150193
    2.400000    0.090763    0.123554    0.406972
    2.500000    0.144867    0.220788    0.547267
    2.600000    0.206447    0.321743    0.633443
    2.700000    0.269689    0.432470    0.860054
    2.800000    0.403039    0.629190    1.079149
    2.900000    0.483434    0.797131    0.977690
    3.000000    0.403519    0.875960    0.784901
    3.100000    0.390724    1.135193    0.803621
    3.200000    0.567241    1.162512    0.895213
    3.300000    0.779229    1.163288    1.050125
    3.400000    1.092338    1.263776    1.434636
    3.500000    1.121270    1.450032    1.692449
    3.600000    1.178348    1.663431    1.877872
    3.700000    1.362826    1.612432    1.956273
    3.800000    1.357756    1.477576    1.847108
    3.900000    1.275147    1.561866    1.750446
    4.000000    1.259500    1.696623    1.637084
    4.100000    1.270059    1.923906    1.750038
    4.200000    1.281209    2.261807    1.897159
    4.300000    1.318205    2.528311    2.109552
    4.400000    1.405299    2.621971    2.249856
    4.500000    1.473222    2.595536    2.039113
    4.600000    1.481476    2.450004    1.850701
    4.700000    1.628135    2.403934    1.933945
    4.800000    1.775967    2.300060    2.099887
    4.900000    1.893901    2.236604    2.312938
    5.000000    2.022585    2.275584    2.521627
    5.100000    2.206704    2.379713    2.721728
    5.200000    2.680336    2.606034    2.949192
    5.300000    3.088291    2.605019    2.985038
    5.400000    2.928283    2.483496    2.781147
    5.500000    2.548655    2.260586    2.403204
    5.600000    2.224022    2.207767    2.064894
    5.700000    2.025024    2.086490    1.918031
    5.800000    1.889611    1.907399    1.891946
    5.900000    1.896690    1.898074    1.939844
    6.000000    1.920498    1.778263    1.997942
    6.100000    1.974038    1.717088    2.066816
    6.200000    2.115678    1.880581    2.199201
    6.300000    2.249491    2.121271    2.367246
    6.400000    2.436974    2.320875    2.419259
```

### At 300 K, snapshot 6

The least gap on the mesh is 2.0963 eV. VASP printed these diagonal components:

```
  frequency dependent IMAGINARY DIELECTRIC FUNCTION (independent particle, no local field effects) density-density
     E(ev)      X         Y         Z
    1.500000    0.000000    0.000000    0.000000
    1.600000    0.000000    0.000000    0.000000
    1.700000    0.000000    0.000000    0.000000
    1.800000    0.000000    0.000000    0.000000
    1.900000    0.000031    0.000036    0.000118
    2.000000    0.002475    0.001718    0.008641
    2.100000    0.038886    0.015421    0.118413
    2.200000    0.153930    0.044383    0.417007
    2.300000    0.224308    0.070963    0.662330
    2.400000    0.262855    0.139999    0.914832
    2.500000    0.265378    0.377613    0.815855
    2.600000    0.253973    0.530571    0.513183
    2.700000    0.231334    0.666364    0.428964
    2.800000    0.208237    0.790702    0.431069
    2.900000    0.184151    0.902733    0.463247
    3.000000    0.236847    0.938850    0.494567
    3.100000    0.344740    1.001693    0.583963
    3.200000    0.444189    1.080792    0.819349
    3.300000    0.535169    1.066206    1.082364
    3.400000    0.681429    1.136911    1.224131
    3.500000    0.923849    1.215273    1.372383
    3.600000    1.159943    1.206696    1.480160
    3.700000    1.211093    1.289331    1.536391
    3.800000    1.109433    1.372506    1.471911
    3.900000    1.116088    1.417530    1.485476
    4.000000    1.217155    1.604020    1.743905
    4.100000    1.238711    1.879109    2.073721
    4.200000    1.269870    2.134946    2.251494
    4.300000    1.404279    2.318555    2.366933
    4.400000    1.524366    2.450758    2.387343
    4.500000    1.479448    2.710824    2.330155
    4.600000    1.490046    2.811285    2.300908
    4.700000    1.556748    2.528023    2.358858
    4.800000    1.723673    2.435609    2.369322
    4.900000    1.881372    2.389156    2.507219
    5.000000    1.846781    2.266062    2.661988
    5.100000    1.824742    2.191415    2.605700
    5.200000    1.910337    2.134629    2.561483
    5.300000    2.217416    2.193865    2.511008
    5.400000    2.475709    2.336401    2.480604
    5.500000    2.624456    2.338297    2.479265
    5.600000    2.617735    2.367775    2.511859
    5.700000    2.457007    2.235908    2.459603
    5.800000    2.322693    2.127085    2.287214
    5.900000    2.199055    2.009649    2.042621
    6.000000    2.049016    1.887125    1.863589
    6.100000    2.011240    1.822295    1.888758
    6.200000    2.254646    1.993648    2.100841
    6.300000    2.515199    2.135138    2.247746
    6.400000    2.705013    2.472988    2.447749
```

### At 300 K, snapshot 8

The least gap on the mesh is 1.9129 eV. VASP printed these diagonal components:

```
  frequency dependent IMAGINARY DIELECTRIC FUNCTION (independent particle, no local field effects) density-density
     E(ev)      X         Y         Z
    1.500000    0.000000    0.000000    0.000000
    1.600000    0.000000    0.000000    0.000000
    1.700000    0.000034    0.000028    0.000145
    1.800000    0.002630    0.001704    0.010728
    1.900000    0.035697    0.015395    0.136119
    2.000000    0.127483    0.032160    0.421586
    2.100000    0.258385    0.058716    0.660997
    2.200000    0.295604    0.131773    0.671202
    2.300000    0.193109    0.249447    0.569447
    2.400000    0.164575    0.467697    0.643257
    2.500000    0.202348    0.771354    0.619424
    2.600000    0.247833    0.976834    0.511115
    2.700000    0.281809    0.963828    0.476556
    2.800000    0.281228    0.901231    0.513574
    2.900000    0.280501    0.907995    0.534981
    3.000000    0.388193    1.069420    0.670790
    3.100000    0.514395    1.069013    0.817986
    3.200000    0.581255    1.027963    0.894813
    3.300000    0.593577    1.059424    0.995971
    3.400000    0.768269    1.079259    1.035939
    3.500000    0.941570    1.123166    1.193205
    3.600000    0.969092    1.226475    1.396475
    3.700000    1.001362    1.373639    1.516752
    3.800000    1.037813    1.528196    1.551252
    3.900000    1.173870    1.734637    1.611341
    4.000000    1.229291    1.901108    1.665232
    4.100000    1.179835    2.068675    1.743887
    4.200000    1.215185    2.192671    1.804574
    4.300000    1.322063    2.166606    2.012401
    4.400000    1.422200    2.173547    2.187458
    4.500000    1.406562    2.216896    2.282029
    4.600000    1.461702    2.254012    2.410405
    4.700000    1.542809    2.306071    2.384692
    4.800000    1.623171    2.412155    2.360037
    4.900000    1.654276    2.498662    2.514661
    5.000000    1.715328    2.356607    2.552170
    5.100000    1.837057    2.291940    2.526425
    5.200000    1.897412    2.329836    2.500184
    5.300000    2.098489    2.251984    2.526436
    5.400000    2.333507    2.190903    2.491541
    5.500000    2.524681    2.323889    2.363671
    5.600000    2.595044    2.304635    2.291363
    5.700000    2.530709    2.150453    2.278506
    5.800000    2.396713    1.996469    2.158365
    5.900000    2.285230    1.829723    2.051776
    6.000000    2.211585    1.776056    1.978289
    6.100000    2.138706    1.832001    2.158494
    6.200000    2.140449    2.133788    2.814058
    6.300000    2.142622    2.626539    2.847686
    6.400000    2.249020    3.111397    2.742317
```

### The onset and the weight

VASP's data file has the same curves more finely. Averaged over the three directions, over steps of 0.02 eV, and over each pair of arrangements, they are:

```
E (eV), at rest, snapshots 2 and 4, snapshots 6 and 8
1.72 0.0000 0.0000 0.0001
1.74 0.0000 0.0000 0.0002
1.76 0.0000 0.0000 0.0006
1.78 0.0000 0.0000 0.0013
1.80 0.0000 0.0000 0.0026
1.82 0.0000 0.0000 0.0048
1.84 0.0000 0.0000 0.0085
1.86 0.0000 0.0000 0.0140
1.88 0.0000 0.0000 0.0216
1.90 0.0000 0.0000 0.0313
1.92 0.0000 0.0000 0.0430
1.94 0.0000 0.0000 0.0561
1.96 0.0000 0.0001 0.0701
1.98 0.0000 0.0002 0.0845
2.00 0.0000 0.0004 0.0990
2.02 0.0000 0.0007 0.1142
2.04 0.0000 0.0011 0.1306
2.06 0.0000 0.0016 0.1489
2.08 0.0000 0.0023 0.1694
2.10 0.0000 0.0032 0.1919
2.12 0.0000 0.0042 0.2151
2.14 0.0000 0.0055 0.2376
2.16 0.0000 0.0073 0.2575
2.18 0.0000 0.0097 0.2735
2.20 0.0000 0.0131 0.2854
2.22 0.0000 0.0179 0.2939
2.24 0.0000 0.0247 0.3006
2.26 0.0000 0.0340 0.3075
2.28 0.0001 0.0466 0.3163
2.30 0.0003 0.0635 0.3285
2.32 0.0007 0.0854 0.3444
2.34 0.0015 0.1131 0.3638
2.36 0.0031 0.1469 0.3857
2.38 0.0059 0.1865 0.4089
2.40 0.0105 0.2306 0.4321
2.42 0.0177 0.2773 0.4540
2.44 0.0281 0.3238 0.4734
2.46 0.0424 0.3669 0.4892
2.48 0.0612 0.4037 0.5009
2.50 0.0847 0.4324 0.5084
2.52 0.1134 0.4521 0.5121
2.54 0.1479 0.4638 0.5126
2.56 0.1885 0.4691 0.5111
2.58 0.2361 0.4703 0.5084
2.60 0.2910 0.4695 0.5056
2.62 0.3527 0.4688 0.5035
2.64 0.4202 0.4695 0.5026
2.66 0.4911 0.4732 0.5032
2.68 0.5623 0.4810 0.5052
2.70 0.6306 0.4933 0.5082
2.72 0.6929 0.5100 0.5117
2.74 0.7466 0.5303 0.5150
2.76 0.7899 0.5527 0.5177
2.78 0.8218 0.5753 0.5196
2.80 0.8419 0.5962 0.5210
2.82 0.8506 0.6137 0.5225
2.84 0.8492 0.6261 0.5248
2.86 0.8393 0.6326 0.5290
2.88 0.8230 0.6330 0.5358
2.90 0.8024 0.6283 0.5458
2.92 0.7789 0.6206 0.5591
2.94 0.7530 0.6124 0.5753
2.96 0.7248 0.6067 0.5937
2.98 0.6945 0.6059 0.6132
3.00 0.6627 0.6115 0.6331
3.02 0.6314 0.6241 0.6525
3.04 0.6029 0.6431 0.6709
3.06 0.5796 0.6672 0.6885
3.08 0.5628 0.6949 0.7054
3.10 0.5523 0.7241 0.7220
3.12 0.5462 0.7529 0.7386
3.14 0.5412 0.7797 0.7555
3.16 0.5345 0.8031 0.7728
3.18 0.5245 0.8230 0.7904
3.20 0.5115 0.8401 0.8081
3.22 0.4984 0.8563 0.8256
3.24 0.4899 0.8741 0.8426
3.26 0.4913 0.8965 0.8587
3.28 0.5079 0.9256 0.8740
3.30 0.5438 0.9627 0.8888
3.32 0.6014 1.0077 0.9039
3.34 0.6810 1.0588 0.9204
3.36 0.7802 1.1132 0.9396
3.38 0.8938 1.1677 0.9621
3.40 1.0132 1.2191 0.9878
3.42 1.1282 1.2653 1.0161
3.44 1.2277 1.3054 1.0456
3.46 1.3024 1.3399 1.0747
3.48 1.3466 1.3707 1.1024
3.50 1.3594 1.3999 1.1281
3.52 1.3447 1.4291 1.1519
3.54 1.3102 1.4591 1.1743
3.56 1.2664 1.4892 1.1962
3.58 1.2245 1.5181 1.2180
3.60 1.1949 1.5438 1.2398
3.62 1.1860 1.5644 1.2611
3.64 1.2022 1.5788 1.2810
3.66 1.2436 1.5866 1.2981
3.68 1.3068 1.5881 1.3116
3.70 1.3860 1.5837 1.3212
3.72 1.4747 1.5745 1.3273
3.74 1.5672 1.5615 1.3313
3.76 1.6585 1.5460 1.3346
3.78 1.7443 1.5299 1.3389
3.80 1.8199 1.5151 1.3454
3.82 1.8802 1.5031 1.3548
3.84 1.9203 1.4950 1.3674
3.86 1.9362 1.4911 1.3831
3.88 1.9257 1.4905 1.4018
3.90 1.8888 1.4923 1.4233
3.92 1.8277 1.4951 1.4476
3.94 1.7468 1.4978 1.4740
3.96 1.6521 1.5000 1.5021
3.98 1.5511 1.5016 1.5310
4.00 1.4516 1.5035 1.5601
4.02 1.3607 1.5067 1.5888
4.04 1.2835 1.5126 1.6170
4.06 1.2234 1.5228 1.6446
4.08 1.1811 1.5380 1.6714
4.10 1.1560 1.5585 1.6973
4.12 1.1464 1.5842 1.7220
4.14 1.1501 1.6143 1.7455
4.16 1.1652 1.6476 1.7680
4.18 1.1907 1.6832 1.7898
4.20 1.2258 1.7201 1.8115
4.22 1.2703 1.7575 1.8335
4.24 1.3237 1.7950 1.8566
4.26 1.3848 1.8321 1.8808
4.28 1.4522 1.8682 1.9061
4.30 1.5249 1.9027 1.9318
4.32 1.6023 1.9347 1.9565
4.34 1.6852 1.9630 1.9789
4.36 1.7744 1.9867 1.9979
4.38 1.8696 2.0050 2.0129
4.40 1.9687 2.0177 2.0241
4.42 2.0674 2.0251 2.0327
4.44 2.1602 2.0277 2.0403
4.46 2.2414 2.0263 2.0487
4.48 2.3074 2.0219 2.0589
4.50 2.3566 2.0153 2.0711
4.52 2.3891 2.0073 2.0844
4.54 2.4056 1.9992 2.0976
4.56 2.4062 1.9920 2.1088
4.58 2.3903 1.9869 2.1168
4.60 2.3569 1.9849 2.1212
4.62 2.3059 1.9863 2.1220
4.64 2.2394 1.9909 2.1203
4.66 2.1618 1.9981 2.1173
4.68 2.0796 2.0068 2.1144
4.70 2.0005 2.0159 2.1130
4.72 1.9315 2.0246 2.1141
4.74 1.8776 2.0326 2.1185
4.76 1.8410 2.0397 2.1267
4.78 1.8209 2.0464 2.1386
4.80 1.8139 2.0532 2.1542
4.82 1.8159 2.0609 2.1724
4.84 1.8231 2.0705 2.1920
4.86 1.8335 2.0832 2.2111
4.88 1.8474 2.1004 2.2279
4.90 1.8661 2.1235 2.2406
4.92 1.8913 2.1530 2.2479
4.94 1.9239 2.1890 2.2498
4.96 1.9637 2.2302 2.2469
4.98 2.0097 2.2744 2.2408
5.00 2.0603 2.3192 2.2332
5.02 2.1131 2.3625 2.2260
5.04 2.1650 2.4029 2.2203
5.06 2.2122 2.4407 2.2165
5.08 2.2502 2.4767 2.2142
5.10 2.2750 2.5124 2.2129
5.12 2.2840 2.5489 2.2121
5.14 2.2781 2.5864 2.2119
5.16 2.2615 2.6243 2.2130
5.18 2.2427 2.6609 2.2162
5.20 2.2326 2.6945 2.2225
5.22 2.2433 2.7231 2.2325
5.24 2.2856 2.7456 2.2459
5.26 2.3663 2.7614 2.2623
5.28 2.4860 2.7708 2.2806
5.30 2.6387 2.7742 2.2999
5.32 2.8124 2.7721 2.3191
5.34 2.9917 2.7646 2.3376
5.36 3.1605 2.7514 2.3548
5.38 3.3044 2.7317 2.3705
5.40 3.4117 2.7054 2.3847
5.42 3.4730 2.6726 2.3978
5.44 3.4814 2.6345 2.4100
5.46 3.4339 2.5925 2.4215
5.48 3.3326 2.5484 2.4324
5.50 3.1868 2.5035 2.4423
5.52 3.0119 2.4582 2.4504
5.54 2.8269 2.4126 2.4559
5.56 2.6504 2.3667 2.4577
5.58 2.4965 2.3204 2.4552
5.60 2.3730 2.2744 2.4478
5.62 2.2817 2.2294 2.4356
5.64 2.2196 2.1864 2.4191
5.66 2.1807 2.1458 2.3991
5.68 2.1581 2.1078 2.3765
5.70 2.1444 2.0721 2.3519
5.72 2.1329 2.0387 2.3261
5.74 2.1187 2.0078 2.2993
5.76 2.0995 1.9799 2.2718
5.78 2.0756 1.9562 2.2435
5.80 2.0490 1.9374 2.2147
5.82 2.0222 1.9243 2.1856
5.84 1.9972 1.9167 2.1562
5.86 1.9744 1.9138 2.1268
5.88 1.9525 1.9138 2.0978
5.90 1.9293 1.9150 2.0698
5.92 1.9023 1.9155 2.0432
5.94 1.8699 1.9138 2.0187
5.96 1.8314 1.9098 1.9967
5.98 1.7888 1.9039 1.9774
6.00 1.7452 1.8975 1.9612
6.02 1.7047 1.8920 1.9489
6.04 1.6703 1.8886 1.9420
6.06 1.6430 1.8879 1.9426
6.08 1.6218 1.8897 1.9532
6.10 1.6039 1.8934 1.9761
6.12 1.5863 1.8983 2.0121
6.14 1.5664 1.9040 2.0603
6.16 1.5431 1.9103 2.1176
6.18 1.5160 1.9178 2.1791
6.20 1.4864 1.9275 2.2391
6.22 1.4573 1.9404 2.2929
6.24 1.4329 1.9574 2.3371
6.26 1.4188 1.9787 2.3712
6.28 1.4207 2.0040 2.3972
6.30 1.4433 2.0325 2.4192
6.32 1.4893 2.0632 2.4424
6.34 1.5585 2.0951 2.4715
6.36 1.6476 2.1278 2.5104
6.38 1.7505 2.1614 2.5608
6.40 1.8598 2.1959 2.6219
```

Each is summed from zero, a row standing for 0.01 eV on either side, and the table gives the photon energy by which the area reaches each value. Areas are used since the mesh leaves spikes in the curve itself.

| Area under ε₂ from zero (eV) | Reached at rest by (eV) | At 300 K, snapshots 2 and 4 (eV) | At 300 K, snapshots 6 and 8 (eV) | Shift (meV) |
| --- | --- | --- | --- | --- |
| 0.01 | 2.548 | 2.359 | 2.021 | −358 ± 169 |
| 0.03 | 2.625 | 2.444 | 2.138 | −334 ± 153 |
| 0.1 | 2.747 | 2.605 | 2.365 | −262 ± 120 |
| 0.3 | 2.999 | 2.962 | 2.771 | −133 ± 96 |
| 1 | 3.756 | 3.635 | 3.621 | −128 ± 7 |
| 3 | 4.880 | 4.772 | 4.760 | −114 ± 6 |

The area in each window, in eV, shows how the motion changes the absorption there.

| Window (eV) | At rest | At 300 K |
| --- | --- | --- |
| 1.5 to 2.0 | 0.0000 | 0.0039 ± 0.0039 |
| 2.0 to 2.5 | 0.0043 | 0.1031 ± 0.0514 |
| 2.5 to 3.0 | 0.2963 | 0.2680 ± 0.0035 |
| 3.0 to 3.5 | 0.3621 | 0.4515 ± 0.0229 |
| 3.5 to 4.0 | 0.7733 | 0.7135 ± 0.0463 |
| 4.0 to 4.5 | 0.7724 | 0.9124 ± 0.0162 |
| 4.5 to 5.0 | 1.0241 | 1.0557 ± 0.0233 |
| 5.0 to 5.5 | 1.3272 | 1.2292 ± 0.0842 |
| 5.5 to 6.0 | 1.0911 | 1.0840 ± 0.0456 |

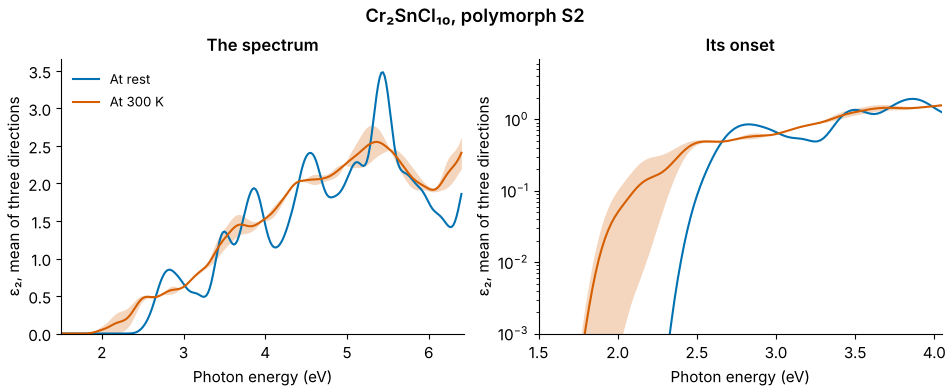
The imaginary part of the permittivity in a supercell of 52 atoms of PET-MAD's structure, at rest and displaced as at 300 K, on a linear and a logarithmic scale. The shading spans the two pairs of arrangements. Both curves have the same Gaussian smearing of 0.1 eV.

### Limits

Both curves are for PET-MAD's version of the structure, and not DFT's. At rest its gap is 2.39 eV where DFT's structure has 3.31 eV, and DFT's root mean square force on it is 1.09 eV/Å. So its band edges and its spectrum at rest differ from the polymorph's own, which no bar covers.

The mesh's least gap at rest is 2.43 eV, against 2.39 eV at the wave vectors where the gap's shift is followed. A mesh this coarse can leave false peaks in either curve, and no finer one was tried.

The smallest areas can follow the smearing's tail and each arrangement's outermost levels, whose least gaps on the mesh are 2.26, 2.14, 2.10 and 1.91 eV. Those depend on the supercell's size, so these shifts aren't the gap's.

Electrons and holes don't interact, the gap is that of r²SCAN+rVV10+U, and spin–orbit coupling, thermal expansion and polar waves longer than the supercell are left out.

The bars are half the difference between two pairs of arrangements, and at least one in the last digit. They cover sampling alone, and two pairs can agree by chance.

The arrangements are snapshots of classical dynamics in PET-MAD, with no zero-point motion. The farthest that an atom lies from its site in each is 0.92, 0.83, 1.96 and 1.05 Å.

### Wall time and hardware

VASP, r²SCAN+rVV10+U with spin, self-consistent density and optical spectrum of a supercell of 52 atoms: 31 min of wall time in one run, on 60 virtual x86-64 CPUs of shared hosts, with one rank on each or on every other one
VASP, r²SCAN+rVV10+U with spin, self-consistent density and optical spectrum of a supercell of 52 atoms: a median of 35.5 min of wall time each (28 to 44 over 4 runs, to the nearest minute), on 16 virtual x86-64 CPUs of shared hosts
